# Bound pairs of defects: SrEuCdSe3O9, polymorph F1

The nominal charges in SrEuCdSe3O9 are Sr +2, Eu +2, Cd +2, Se +4 and O -2.

Defects of opposite charge attract, and two antisites that undo each other can sit side by side. So the cheapest neutral exchanges or pairs of vacancies were put in one cell and relaxed, the first on its chosen site and the second on the nearest site of its kind. A vacancy near its own interstitial wasn't tried. Such a pair may heal, but where it doesn't it can be much cheaper than the two apart. Such a cell is neutral, but its dipole still meets its images. That is taken away as for two point charges, of the size that the two have when apart, in the static permittivity, and half of it joins the error bar, taken at their nominal charges if those are larger.

The supercell of 120 atoms, the settings of VASP's r²SCAN+rVV10+U, the formation energy and the crystal's chemical potentials are those of the native point defects. There the perfect cell's energy was −1549.5052 eV, and the band edges gave E_v = 3.875 eV and a gap of 1.67 eV.

The valence top is a level of single Eu ions. So where a host Eu holds a defect's carrier, a transition level within 0.1 eV of that edge is that of the host's own holes, which the defect hardly binds. Each charge's carriers may have ended on other ions, so such a level that skips a charge is no sign of a negative U.

## The Eu-on-Sr antisite with the Sr-on-Eu antisite

The two sites are 4.14 Å apart in the perfect crystal. VASP printed this energy after each step of the relaxation, in eV, and then these last iterations.

```
   1 F= -.15493496E+04 E0= -.15493496E+04  d E =-.620192E-26  mag=    56.0000
   1 F= -.15486435E+04 E0= -.15486435E+04  d E =-.154864E+04  mag=    56.0000
   2 F= -.15493852E+04 E0= -.15493852E+04  d E =-.154939E+04  mag=    56.0000
   3 F= -.15494156E+04 E0= -.15494156E+04  d E =-.154942E+04  mag=    56.0000
   4 F= -.15494377E+04 E0= -.15494377E+04  d E =-.154944E+04  mag=    56.0000
   5 F= -.15494480E+04 E0= -.15494480E+04  d E =-.154945E+04  mag=    56.0000
   6 F= -.15494478E+04 E0= -.15494478E+04  d E =-.154945E+04  mag=    56.0000
   7 F= -.15494573E+04 E0= -.15494573E+04  d E =-.154946E+04  mag=    56.0000
   8 F= -.15494576E+04 E0= -.15494576E+04  d E =-.154946E+04  mag=    56.0000
   9 F= -.15494748E+04 E0= -.15494748E+04  d E =-.154947E+04  mag=    56.0000
  10 F= -.15494401E+04 E0= -.15494401E+04  d E =-.154944E+04  mag=    56.0000
  11 F= -.15495052E+04 E0= -.15495052E+04  d E =-.154951E+04  mag=    56.0000
  12 F= -.15494738E+04 E0= -.15494738E+04  d E =-.154947E+04  mag=    56.0000
  13 F= -.15495124E+04 E0= -.15495124E+04  d E =-.154951E+04  mag=    56.0000
  14 F= -.15495002E+04 E0= -.15495002E+04  d E =-.154950E+04  mag=    56.0000
  15 F= -.15494861E+04 E0= -.15494861E+04  d E =-.154949E+04  mag=    56.0000
  16 F= -.15495005E+04 E0= -.15495005E+04  d E =-.154950E+04  mag=    56.0000
  17 F= -.15494749E+04 E0= -.15494749E+04  d E =-.154947E+04  mag=    56.0000
  18 F= -.15495032E+04 E0= -.15495032E+04  d E =-.154950E+04  mag=    56.0000
  19 F= -.15495008E+04 E0= -.15495008E+04  d E =-.154950E+04  mag=    56.0000
  20 F= -.15494993E+04 E0= -.15494993E+04  d E =-.154950E+04  mag=    56.0000
   1 F= -.15494994E+04 E0= -.15494994E+04  d E =-.787249E-35  mag=    56.0000

       N       E                     dE             d eps       ncg     rms          rms(c)
DAV:   1    -0.154949935500E+04   -0.15495E+04   -0.83072E-05  1112   0.192E-01    0.373E-02
DAV:   2    -0.154949936639E+04   -0.11387E-04   -0.14127E-04  1112   0.928E-02    0.316E-02
DAV:   3    -0.154949937320E+04   -0.68121E-05   -0.90105E-05  1064   0.580E-02    0.271E-02
DAV:   4    -0.154949937580E+04   -0.25980E-05   -0.54603E-05  1064   0.717E-02
   1 F= -.15494994E+04 E0= -.15494994E+04  d E =-.787249E-35  mag=    56.0000

  free  energy   TOTEN  =     -1549.49937580 eV
  energy  without entropy=    -1549.49937580  energy(sigma->0) =    -1549.49937580
```

With the other k-point the same atoms gave this.

```
   1 F= -.15494669E+04 E0= -.15494669E+04  d E =-.275909E-11  mag=    56.0004
```

Among the native defects, the two relaxed states gave these values.

| State | E_defect − E_perfect (eV) | Far atoms' constant (V) | E_corr (eV) | E_f against the pure elements, at E_F = 0 (eV) |
|---|---|---|---|---|
| Eu-on-Sr antisite at 0 | −23.561 | 0.000 | 0.000 | 0.10 |
| Sr-on-Eu antisite at 0 | 23.569 | 0.000 | 0.000 | −0.10 |

The pair's cell lies −1549.4994 − (−1549.5052) = 0.006 eV from the perfect one, and its largest force ended at 0.181 eV/Å. The relaxation and the second sampling of k took 180 min of wall time on 16 CPU cores. Far apart the two are cheapest at charges 0 and 0, where they cost (−23.561) + (0.000) + (23.569) + (0.000) = 0.008 eV, counting each one's difference and its correction. Their binding energy is 0.008 − (0.006) = 0.00 ± 0.03 eV, where a positive value means that they attract. The error bar covers the k-points, the corrections and the three relaxations, and leaves out strain between images and the functional. An exchange adds and removes nothing, so the pair costs 0.01 eV under any conditions.

## The Cd-on-Sr antisite with the Sr-on-Cd antisite

The two sites are 3.91 Å apart in the perfect crystal. VASP printed this energy after each step of the relaxation, in eV, and then these last iterations.

```
   1 F= -.15484065E+04 E0= -.15484065E+04  d E =-.552901E-19  mag=    56.0000
   1 F= -.15488860E+04 E0= -.15488860E+04  d E =-.154889E+04  mag=    55.9586
   2 F= -.15488581E+04 E0= -.15488581E+04  d E =-.154886E+04  mag=    56.0017
   3 F= -.15492040E+04 E0= -.15492040E+04  d E =-.154920E+04  mag=    56.0080
   4 F= -.15490561E+04 E0= -.15490561E+04  d E =-.154906E+04  mag=    56.0034
   5 F= -.15493418E+04 E0= -.15493418E+04  d E =-.154934E+04  mag=    56.0022
   6 F= -.15492431E+04 E0= -.15492431E+04  d E =-.154924E+04  mag=    56.0001
   7 F= -.15493792E+04 E0= -.15493792E+04  d E =-.154938E+04  mag=    56.0007
   8 F= -.15493273E+04 E0= -.15493273E+04  d E =-.154933E+04  mag=    56.0003
   9 F= -.15493709E+04 E0= -.15493709E+04  d E =-.154937E+04  mag=    56.0001
  10 F= -.15493778E+04 E0= -.15493778E+04  d E =-.154938E+04  mag=    55.9999
  11 F= -.15493668E+04 E0= -.15493668E+04  d E =-.154937E+04  mag=    56.0004
  12 F= -.15493673E+04 E0= -.15493673E+04  d E =-.154937E+04  mag=    56.0002
  13 F= -.15493611E+04 E0= -.15493611E+04  d E =-.154936E+04  mag=    55.9999
  14 F= -.15493788E+04 E0= -.15493788E+04  d E =-.154938E+04  mag=    56.0001
   1 F= -.15493789E+04 E0= -.15493789E+04  d E =-.659147E-25  mag=    56.0000

       N       E                     dE             d eps       ncg     rms          rms(c)
DAV:   1    -0.154937889967E+04   -0.15494E+04   -0.91710E-05  1136   0.131E-01    0.381E-02
DAV:   2    -0.154937890773E+04   -0.80632E-05   -0.10287E-04  1128   0.900E-02    0.260E-02
DAV:   3    -0.154937891179E+04   -0.40567E-05   -0.58808E-05  1088   0.425E-02    0.223E-02
DAV:   4    -0.154937891338E+04   -0.15964E-05   -0.36631E-05  1072   0.646E-02
   1 F= -.15493789E+04 E0= -.15493789E+04  d E =-.659147E-25  mag=    56.0000

  free  energy   TOTEN  =     -1549.37891338 eV
  energy  without entropy=    -1549.37891338  energy(sigma->0) =    -1549.37891338
```

With the other k-point the same atoms gave this.

```
   1 F= -.15493445E+04 E0= -.15493445E+04  d E =-.170437E-27  mag=    56.0004
```

Among the native defects, the two relaxed states gave these values.

| State | E_defect − E_perfect (eV) | Far atoms' constant (V) | E_corr (eV) | E_f against the pure elements, at E_F = 0 (eV) |
|---|---|---|---|---|
| Cd-on-Sr antisite at 0 | −0.093 | 0.000 | 0.000 | 4.79 |
| Sr-on-Cd antisite at 0 | 0.181 | 0.000 | 0.000 | −4.70 |

The pair's cell lies −1549.3789 − (−1549.5052) = 0.126 eV from the perfect one, and its largest force ended at 0.213 eV/Å. The relaxation and the second sampling of k took 72 min of wall time on 16 CPU cores. Far apart the two are cheapest at charges 0 and 0, where they cost (−0.093) + (0.000) + (0.181) + (0.000) = 0.089 eV, counting each one's difference and its correction. Their binding energy is 0.089 − (0.126) = −0.04 ± 0.02 eV, where a positive value means that they attract. The error bar covers the k-points, the corrections and the three relaxations, and leaves out strain between images and the functional. An exchange adds and removes nothing, so the pair costs 0.13 eV under any conditions.

## The Cd-on-Eu antisite with the Eu-on-Cd antisite

The two sites are 4.10 Å apart in the perfect crystal. VASP printed this energy after each step of the relaxation, in eV, and then these last iterations.

```
   1 F= -.15482160E+04 E0= -.15482160E+04  d E =-.169097E-50  mag=    56.0000
   1 F= -.15489378E+04 E0= -.15489378E+04  d E =-.132225E-11  mag=    55.9418
   1 F= -.15485243E+04 E0= -.15485243E+04  d E =-.100433E-22  mag=    56.0000
   1 F= -.15491425E+04 E0= -.15491425E+04  d E =-.239365E-27  mag=    55.9996
   1 F= -.15492018E+04 E0= -.15492018E+04  d E =-.809844E-11  mag=    56.0000
   1 F= -.15492222E+04 E0= -.15492222E+04  d E =-.210829E-19  mag=    56.0000
   1 F= -.15492248E+04 E0= -.15492248E+04  d E =-.261474E-12  mag=    56.0000
   1 F= -.15492449E+04 E0= -.15492449E+04  d E =-.120978E-28  mag=    56.0000
   1 F= -.15492503E+04 E0= -.15492503E+04  d E =-.859314E-11  mag=    56.0000
   1 F= -.15492834E+04 E0= -.15492834E+04  d E =-.256429E-28  mag=    56.0000
   1 F= -.15492079E+04 E0= -.15492079E+04  d E =-.115464E-20  mag=    56.0000
   1 F= -.15492665E+04 E0= -.15492665E+04  d E =-.126361E-58  mag=    56.0000
   1 F= -.15492669E+04 E0= -.15492669E+04  d E =-.236464E-12  mag=    56.0000
   1 F= -.15488001E+04 E0= -.15488001E+04  d E =-.154880E+04  mag=    55.9371
   2 F= -.15492846E+04 E0= -.15492846E+04  d E =-.154928E+04  mag=    56.0090
   3 F= -.15492714E+04 E0= -.15492714E+04  d E =-.154927E+04  mag=    55.9973
   4 F= -.15493032E+04 E0= -.15493032E+04  d E =-.154930E+04  mag=    55.9991
   5 F= -.15492831E+04 E0= -.15492831E+04  d E =-.154928E+04  mag=    55.9989
   6 F= -.15493070E+04 E0= -.15493070E+04  d E =-.154931E+04  mag=    56.0007
   7 F= -.15493010E+04 E0= -.15493010E+04  d E =-.154930E+04  mag=    55.9988
   8 F= -.15492618E+04 E0= -.15492618E+04  d E =-.154926E+04  mag=    55.9995
   9 F= -.15493156E+04 E0= -.15493156E+04  d E =-.154932E+04  mag=    55.9988
  10 F= -.15492990E+04 E0= -.15492990E+04  d E =-.154930E+04  mag=    56.0022
  11 F= -.15493072E+04 E0= -.15493072E+04  d E =-.154931E+04  mag=    56.0000
  12 F= -.15492989E+04 E0= -.15492989E+04  d E =-.154930E+04  mag=    56.0000
  13 F= -.15493043E+04 E0= -.15493043E+04  d E =-.154930E+04  mag=    55.9996
  14 F= -.15492877E+04 E0= -.15492877E+04  d E =-.154929E+04  mag=    55.9997
  15 F= -.15492950E+04 E0= -.15492950E+04  d E =-.154930E+04  mag=    56.0000
  16 F= -.15492680E+04 E0= -.15492680E+04  d E =-.154927E+04  mag=    55.9998
   1 F= -.15492946E+04 E0= -.15492946E+04  d E =-.554896E-61  mag=    56.0000
   1 F= -.15493160E+04 E0= -.15493160E+04  d E =-.110496E-12  mag=    56.0000

       N       E                     dE             d eps       ncg     rms          rms(c)
...
DAV:  14    -0.154932372578E+04    0.30482E-02   -0.57638E-03  2632   0.409E-01    0.776E-01
DAV:  15    -0.154931953337E+04    0.41924E-02   -0.18201E-03  1544   0.480E-01    0.576E-01
DAV:  16    -0.154931680329E+04    0.27301E-02   -0.80999E-03  2608   0.510E-01    0.459E-01
DAV:  17    -0.154931585795E+04    0.94534E-03   -0.45535E-03  2304   0.390E-01    0.573E-01
DAV:  18    -0.154931587639E+04   -0.18432E-04   -0.40202E-03  1640   0.251E-01    0.740E-01
DAV:  19    -0.154931603354E+04   -0.15715E-03   -0.21680E-03  1392   0.205E-01
   1 F= -.15493160E+04 E0= -.15493160E+04  d E =-.110496E-12  mag=    56.0000

  free  energy   TOTEN  =     -1549.31603354 eV
  energy  without entropy=    -1549.31603354  energy(sigma->0) =    -1549.31603354
```

With the other k-point the same atoms gave this.

```
   1 F= -.15492789E+04 E0= -.15492789E+04  d E =-.441012E-13  mag=    56.0004
```

Among the native defects, the two relaxed states gave these values.

| State | E_defect − E_perfect (eV) | Far atoms' constant (V) | E_corr (eV) | E_f against the pure elements, at E_F = 0 (eV) |
|---|---|---|---|---|
| Cd-on-Eu antisite at 0 | 23.530 | 0.000 | 0.000 | 4.75 |
| Eu-on-Cd antisite at 0 | −23.384 | 0.000 | 0.000 | −4.61 |

The pair's cell lies −1549.3160 − (−1549.5052) = 0.189 eV from the perfect one, and its largest force ended at 0.156 eV/Å. The last 19 of those steps, a run of their own, and the second sampling of k took 229 min of wall time on 16 CPU cores. Far apart the two are cheapest at charges 0 and 0, where they cost (23.530) + (0.000) + (−23.384) + (0.000) = 0.145 eV, counting each one's difference and its correction. Their binding energy is 0.145 − (0.189) = −0.04 ± 0.02 eV, where a positive value means that they attract. The error bar covers the k-points, the corrections and the three relaxations, and leaves out strain between images and the functional. An exchange adds and removes nothing, so the pair costs 0.19 eV under any conditions.

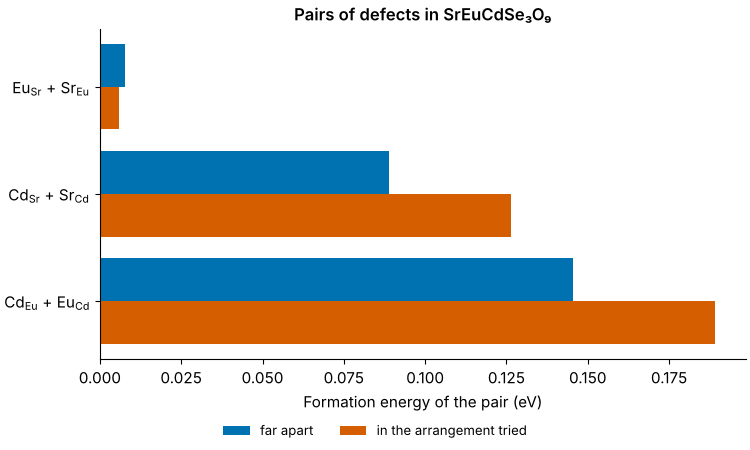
Each neutral pair's formation energy with its two defects far apart, and with the second on the nearest site of its kind to the first one's chosen site, which needn't be the closest pair in the crystal. The difference is their binding energy. A subscript is the site.

One arrangement of each pair was tried: the first defect on its chosen site, and the second on the nearest to that, which needn't be its own best. Another may bind more strongly.
